# Inelastic neutron scattering: Al3Co2Cu9B2P2Cl36, polymorph F2

The nominal charges in Al3Co2Cu9B2P2Cl36 are Al +3, Co +3, Cu +1, B +3, P +3 and Cl -1.

The phonons here are calculated in the learned interatomic potential that was used for the structure search.

A neutron that creates a phonon loses that phonon's energy, so the scattering at each momentum transfer Q maps the spectrum. For one mode of angular frequency ω and eigenvector e, the strength is |Σ b·exp(−Q·U·Q/2)·(Q·e)/√m|²·(n + 1)·ħ/(2ω). Σ runs over the primitive cell's N atoms, b is the natural element's coherent scattering length in pymatgen's table, U the atom's mean square displacement, m its mass and n the mode's occupation. The dynamical matrix is taken at Q with the atoms' positions in its phases, so e already holds the phase factor through which the atoms interfere. S(Q, E) is the sum of the strengths in an energy bin, averaged over the directions of Q, and divided by N and by the bin's width. Modes under 0.1 THz are left out.

Polymorph F2's values are those of ordering F2-1 (P1, 54 atoms) alone. It stands for 100% of the weight at 300 K, which is its own and that of any other orderings that weren't calculated and are assigned to it. It is periodic, so disorder among the sites isn't included.

## Polymorph F2

The phonons are the learned potential's, from a supercell of 1782 atoms. In each of 40 shells of Q, 0.25 1/Å thick, 100 vectors were drawn at random. The table gives S(Q, E) in thousandths of fm² per meV and atom, averaged over ranges of Q in 1/Å. Empty rows are skipped. Below the optical modes the scattering comes from few of the vectors, and is the least sure. Warming fills the low modes, but its thermal factor also weakens every one-phonon line, so the warm spectrum can lie under the cold one at high energies.

| Energy (meV) | 20 K, Q 0 to 2 | 20 K, Q 2 to 4 | 20 K, Q 4 to 6 | 20 K, Q 6 to 8 | 20 K, Q 8 to 10 | 300 K, Q 2 to 10 |
| --- | --- | --- | --- | --- | --- | --- |
| 0.0 to 2.6 | 10.6 | 141.6 | 306.8 | 567.4 | 739.7 | 925.8 |
| 2.6 to 5.2 | 28.1 | 330.6 | 746.0 | 1241.0 | 1703.6 | 1257.1 |
| 5.2 to 7.8 | 22.5 | 260.7 | 589.0 | 1025.2 | 1434.8 | 755.1 |
| 7.8 to 10.4 | 21.0 | 181.7 | 425.4 | 745.9 | 1030.2 | 450.6 |
| 10.4 to 13.1 | 9.5 | 70.7 | 172.5 | 299.2 | 415.1 | 159.8 |
| 13.1 to 15.7 | 7.4 | 53.0 | 126.9 | 215.7 | 304.2 | 96.3 |
| 15.7 to 18.3 | 6.3 | 41.0 | 103.6 | 178.1 | 240.5 | 71.2 |
| 18.3 to 20.9 | 4.9 | 31.9 | 83.0 | 141.4 | 200.6 | 57.7 |
| 20.9 to 23.5 | 5.9 | 37.6 | 88.0 | 157.7 | 216.0 | 49.4 |
| 23.5 to 26.1 | 4.5 | 26.0 | 68.9 | 116.5 | 157.4 | 34.9 |
| 26.1 to 28.7 | 3.9 | 19.5 | 50.9 | 92.8 | 126.3 | 29.8 |
| 28.7 to 31.3 | 4.5 | 24.3 | 63.7 | 113.5 | 152.3 | 31.9 |
| 31.3 to 33.9 | 4.8 | 28.1 | 73.8 | 128.7 | 170.6 | 32.2 |
| 33.9 to 36.5 | 1.3 | 8.3 | 21.8 | 37.7 | 53.1 | 10.0 |
| 36.5 to 39.2 | 2.5 | 15.5 | 39.6 | 69.4 | 94.2 | 19.4 |
| 39.2 to 41.8 | 0.7 | 3.5 | 9.3 | 15.7 | 21.6 | 4.2 |
| 41.8 to 44.4 | 1.9 | 9.1 | 22.3 | 41.1 | 59.0 | 12.0 |
| 44.4 to 47.0 | 0.4 | 1.3 | 4.7 | 7.5 | 10.3 | 1.4 |
| 47.0 to 49.6 | 0.6 | 2.2 | 6.2 | 10.4 | 14.4 | 2.5 |
| 49.6 to 52.2 | 0.6 | 2.3 | 5.8 | 9.6 | 14.5 | 2.8 |
| 52.2 to 54.8 | 0.0 | 0.1 | 0.3 | 0.5 | 0.7 | 0.1 |
| 54.8 to 57.4 | 0.2 | 0.8 | 2.5 | 3.7 | 5.3 | 1.1 |
| 57.4 to 60.0 | 0.8 | 3.5 | 10.0 | 15.7 | 21.4 | 3.3 |
| 60.0 to 62.6 | 0.6 | 2.3 | 8.3 | 11.8 | 17.6 | 3.3 |
| 62.6 to 65.3 | 0.3 | 1.2 | 3.7 | 5.7 | 7.7 | 1.5 |
| 65.3 to 67.9 | 0.7 | 3.4 | 9.7 | 14.3 | 23.9 | 3.9 |
| 67.9 to 70.5 | 0.4 | 1.6 | 4.9 | 7.4 | 11.6 | 1.8 |
| 75.7 to 78.3 | 0.2 | 1.4 | 3.8 | 6.5 | 9.2 | 2.0 |
| 80.9 to 83.5 | 0.3 | 1.5 | 4.3 | 6.0 | 10.9 | 1.1 |
| 83.5 to 86.1 | 0.1 | 0.7 | 2.1 | 3.0 | 4.6 | 0.5 |
| 86.1 to 88.7 | 0.2 | 1.3 | 3.3 | 5.4 | 9.2 | 1.7 |
| 88.7 to 91.4 | 0.2 | 1.2 | 3.1 | 5.4 | 7.8 | 1.3 |
| 96.6 to 99.2 | 0.2 | 1.1 | 2.5 | 4.4 | 7.0 | 1.3 |
| 99.2 to 101.8 | 0.0 | 0.2 | 0.4 | 0.6 | 0.8 | 0.2 |
| 101.8 to 104.4 | 0.2 | 1.2 | 2.8 | 4.8 | 6.9 | 1.2 |

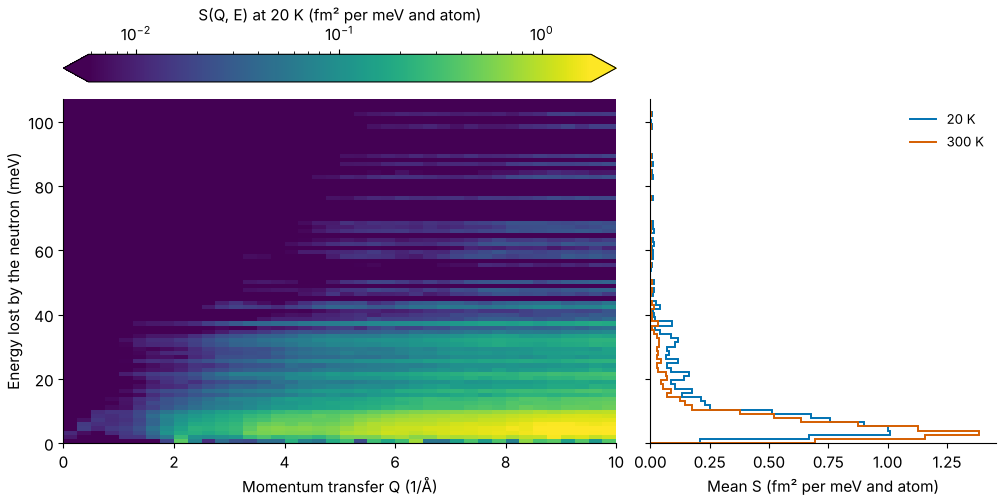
The coherent one-phonon scattering by a powder of F2 at 20 K (left, on a logarithmic scale), and its mean over Q from 2 to 10 1/Å at two temperatures (right). The speckle comes from sampling 100 vectors in each shell of Q.

These are the peaks of the mean spectrum at 20 K. A peak is a bin, 1.31 meV wide, that stands over three combined standard errors above the dip between it and any higher one. The search starts after the first bin that lies wholly above 0.1 THz, and at most the ten highest are listed.

| Energy (meV) | THz | S (fm² per meV and atom) | Standard error of S over ten batches of directions |
| --- | --- | --- | --- |
| 3.3 | 0.79 | 1.0079 | ±0.0116 |
| 16.3 | 3.94 | 0.1761 | ±0.0023 |
| 21.5 | 5.21 | 0.1647 | ±0.0014 |
| 25.5 | 6.15 | 0.1154 | ±0.0006 |
| 28.1 | 6.79 | 0.0786 | ±0.0011 |
| 32.0 | 7.73 | 0.1158 | ±0.0013 |
| 37.2 | 8.99 | 0.0910 | ±0.0005 |
| 42.4 | 10.26 | 0.0416 | ±0.0005 |
| 47.6 | 11.52 | 0.0166 | ±0.0003 |
| 50.2 | 12.15 | 0.0161 | ±0.0003 |

## Limits

As a test, six supercells were drawn from the harmonic phonons' own distribution of displacements, with zero-point motion. This is the rms force that the harmonic constants miss in them, as a share of the whole, at the first of 100, 300 and 600 K where it passes 40%. The test's supercell is smaller than the phonons', and has harmonic constants of its own. A large share need not shift an element's mean frequency much.

| T (K) | All atoms of F2 | B | Al | P | Cl | Co | Cu |
| --- | --- | --- | --- | --- | --- | --- | --- |
| 100 | 26% | 20% | 19% | 17% | 27% | 19% | 57% |
| 300 | 71% | 27% | 27% | 35% | 70% | 29% | 92% |

The bars cover the sampling alone. Incoherent scattering, absorption, scattering by several phonons and the modes' widths are left out, as is which Q and E an instrument can reach. For these phonons DFT's structure of F2 was relaxed afresh in the learned potential, which changed it by 3.4% in volume and up to 0.68 Å in an atom's place. The phonons are those of the result, which can differ from the search's structure too. In F2 71% of the rms force at 300 K isn't harmonic, so its values at that temperature and above are rough. For Cu in F2 57% of the rms force isn't harmonic at 100 K, so that element's motion is rough from there. No separate long-range electric term is added to the phonons, so the splitting of longitudinal from transverse optical modes is missing at Γ and rough near it. Neutrons are strongly absorbed by natural B, and that absorption is left out. The potential has no spins, and magnetic scattering is left out.
